# The orderings of CrGaS3O12 on framework F2

The nominal charges in CrGaS3O12 are Cr +3, Ga +3, S +6 and O -2. This lists ways in which its elements can be arranged on one framework, each relaxed, atoms and cell together. These energies come from a learned interatomic potential, not from DFT, and are for static structures at zero pressure.

Framework F2 was taken from state S7. In its cell of 34 atoms, Cr and Ga share sites, which gives 6 arrangements. With the shared sites taken as alike it has space group P1, and 1 symmetry operations map the cell on itself. Symmetry leaves 6 distinct ones, and all were relaxed.

The mean cell, in Å and degrees: a 7.941, b 8.082, c 8.640, α 117.5, β 90.4, γ 119.1
Its other atoms, in fractional coordinates:
S 0.533 0.472 0.662
S 0.713 0.125 0.245
S 0.435 0.559 0.261
S 0.224 0.841 0.748
S 0.124 0.814 0.231
S 0.934 0.134 0.751
O 0.847 0.043 0.190
O 0.541 0.323 0.713
O 0.221 0.380 0.208
O 0.431 0.971 0.747
O 0.693 0.143 0.419
O 0.541 0.652 0.833
O 0.478 0.752 0.436
O 0.179 0.000 0.880
O 0.893 0.082 0.896
O 0.286 0.949 0.400
O 0.136 0.955 0.164
O 0.802 0.204 0.730
O 0.731 0.587 0.630
O 0.514 0.968 0.106
O 0.892 0.938 0.579
O 0.141 0.635 0.090
O 0.146 0.313 0.804
O 0.927 0.711 0.261
O 0.197 0.680 0.795
O 0.561 0.482 0.281
O 0.803 0.343 0.268
O 0.363 0.363 0.513
O 0.088 0.718 0.564
O 0.474 0.613 0.120
The shared sites:
1 0.041 0.068 0.059
2 0.533 0.054 0.570
3 0.335 0.641 0.952
4 0.829 0.629 0.439

Each line gives the elements on the shared sites in that order, the space group before relaxing if it isn't P1, the number of arrangements that symmetry makes the same as this one, the relaxed volume in Å³/atom, and the energy in meV per atom above the lowest state of CrGaS3O12 that the search found. 

Cr Ga Ga Cr, ×1, 12.06, +39.9
Cr Cr Ga Ga, ×1, 12.05, +40.2
Cr Ga Cr Ga, ×1, 12.06, +39.5
Ga Cr Ga Cr, ×1, 12.05, +28.2
Ga Ga Cr Cr, ×1, 12.05, +27.7
Ga Cr Cr Ga, ×1, 12.04, +27.7

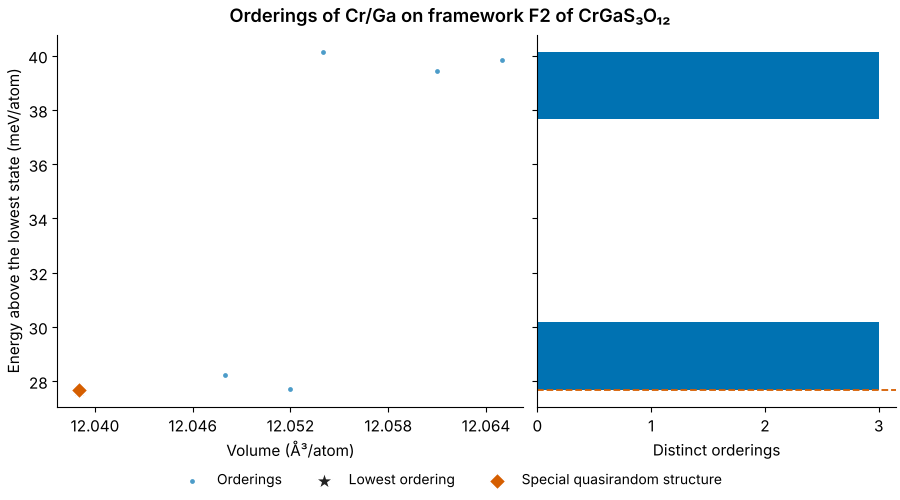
The 6 distinct orderings of Cr/Ga in the 34-atom cell of framework F2 lie from +27.7 to +40.2 meV/atom once relaxed. The special quasirandom structure lies at +27.7. The mean over all arrangements is +33.8.
